# Thermoelectric transport: CaCu5P4O16, polymorph F3

The bands are VASP's, in r²SCAN, with a Hubbard U where the polymorph has one.

The nominal charges in CaCu5P4O16 are Ca +2, Cu +2, P +5 and O -2.

## Thermoelectric transport in CaCu5P4O16 (F3)

The values are those of one ordering, F3-1, which stands for 68% of the polymorph at 300 K. The other orderings are left out, and so is the scattering by disorder. The bands, and any rates of scattering, are those of the calculation of the carriers.

### From the bands alone

The Seebeck coefficient S is the mean entropy that a carrier takes with it, over its charge. It depends on how the time between collisions changes with energy, and not on its size, so with few carriers, all of one kind, the bands nearly settle it. Rigid bands are filled to each doping. Two simple models show how much it hangs on the scattering: one time for all carriers, and a rate in proportion to the density of states, as sound waves give. σ/τ is the conductivity for each second of that one time. A mean S is tr(σS)/tr σ, in which each direction counts by its conductivity, so off-diagonal terms can put it outside the three entries shown. The second model's rate can turn the sign of S, which is that model's doing and no prediction. Where heat excites about as many carriers as the doping gives, electrons and holes cancel in S, which then hangs on the gap and on the ratio of their times.

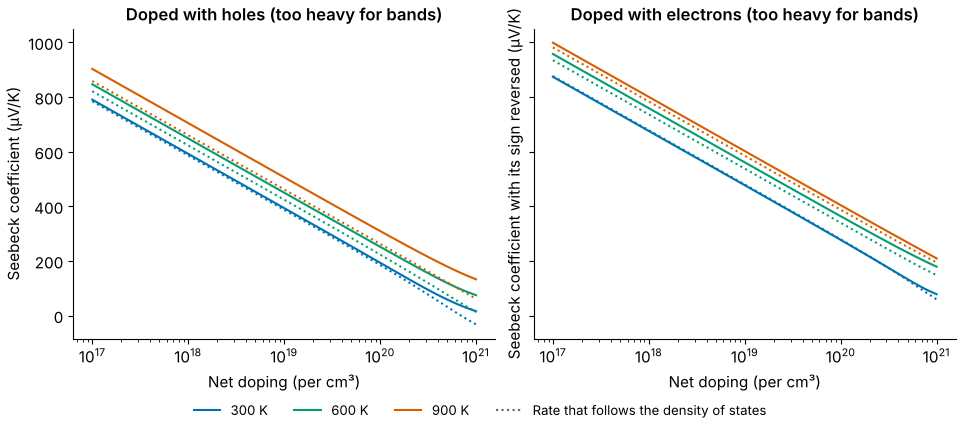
The Seebeck coefficient of CaCu5P4O16 (F3) from its bands alone, for grains side by side. Solid lines give every carrier the same time between collisions, and dotted ones a rate of scattering in proportion to the density of states. Where the carriers are too heavy for bands, the values are only formal.

With holes, which are too heavy for band transport, so that these are formal values, BoltzTraP2's sums give the following, with S in μV/K:

| T (K) | Net doping per cm³ | Fermi level into the band (eV) | S xx | S yy | S zz | Mean S | Mean S in the second model | σ/τ (S/(m s)) |
| --- | --- | --- | --- | --- | --- | --- | --- | --- |
| 300 | 10¹⁷ | −0.192 | +792 | +801 | +1090 | +791 | +785 | 6.54×10¹⁴ |
| 300 | 3×10¹⁷ | −0.163 | +697 | +706 | +995 | +696 | +690 | 1.96×10¹⁵ |
| 300 | 10¹⁸ | −0.132 | +593 | +602 | +892 | +592 | +586 | 6.54×10¹⁵ |
| 300 | 3×10¹⁸ | −0.103 | +498 | +508 | +799 | +497 | +491 | 1.96×10¹⁶ |
| 300 | 10¹⁹ | −0.072 | +394 | +404 | +703 | +394 | +387 | 6.52×10¹⁶ |
| 300 | 3×10¹⁹ | −0.042 | +299 | +310 | +629 | +298 | +292 | 1.94×10¹⁷ |
| 300 | 10²⁰ | −0.005 | +193 | +210 | +600 | +193 | +185 | 6.29×10¹⁷ |
| 300 | 3×10²⁰ | +0.043 | +95 | +132 | +681 | +99 | +82 | 1.70×10¹⁸ |
| 300 | 10²¹ | +0.133 | +2 | +61 | +559 | +16 | −33 | 3.31×10¹⁸ |
| 600 | 10¹⁷ | −0.425 | +842 | +883 | +1297 | +847 | +821 | 4.64×10¹⁴ |
| 600 | 3×10¹⁷ | −0.368 | +747 | +789 | +1202 | +752 | +727 | 1.39×10¹⁵ |
| 600 | 10¹⁸ | −0.306 | +643 | +685 | +1098 | +648 | +623 | 4.63×10¹⁵ |
| 600 | 3×10¹⁸ | −0.249 | +548 | +590 | +1003 | +554 | +528 | 1.39×10¹⁶ |
| 600 | 10¹⁹ | −0.187 | +445 | +487 | +899 | +450 | +424 | 4.61×10¹⁶ |
| 600 | 3×10¹⁹ | −0.128 | +350 | +393 | +803 | +355 | +329 | 1.37×10¹⁷ |
| 600 | 10²⁰ | −0.062 | +246 | +291 | +692 | +252 | +223 | 4.41×10¹⁷ |
| 600 | 3×10²⁰ | +0.007 | +152 | +201 | +579 | +159 | +124 | 1.19×10¹⁸ |
| 600 | 10²¹ | +0.104 | +66 | +111 | +420 | +75 | +13 | 2.66×10¹⁸ |
| 900 | 10¹⁷ | −0.689 | +896 | +942 | +1211 | +903 | +859 | 3.04×10¹⁴ |
| 900 | 3×10¹⁷ | −0.604 | +802 | +847 | +1116 | +808 | +764 | 9.11×10¹⁴ |
| 900 | 10¹⁸ | −0.511 | +698 | +743 | +1013 | +705 | +660 | 3.03×10¹⁵ |
| 900 | 3×10¹⁸ | −0.425 | +603 | +649 | +918 | +610 | +566 | 9.10×10¹⁵ |
| 900 | 10¹⁹ | −0.332 | +499 | +545 | +814 | +506 | +462 | 3.02×10¹⁶ |
| 900 | 3×10¹⁹ | −0.246 | +405 | +451 | +718 | +412 | +367 | 8.99×10¹⁶ |
| 900 | 10²⁰ | −0.150 | +302 | +348 | +612 | +310 | +263 | 2.91×10¹⁷ |
| 900 | 3×10²⁰ | −0.057 | +211 | +257 | +510 | +219 | +167 | 8.05×10¹⁷ |
| 900 | 10²¹ | +0.057 | +125 | +166 | +385 | +133 | +61 | 2.07×10¹⁸ |

With four different tenths of the k-points left out of the fit, the mean S at 300 K and 10¹⁹ holes per cm³ is +393.4, +393.2, +393.6 and +393.0.

With electrons, which are too heavy for band transport, so that these are formal values, BoltzTraP2's sums give the following, with S in μV/K:

| T (K) | Net doping per cm³ | Fermi level into the band (eV) | S xx | S yy | S zz | Mean S | Mean S in the second model | σ/τ (S/(m s)) |
| --- | --- | --- | --- | --- | --- | --- | --- | --- |
| 300 | 10¹⁷ | −0.233 | −889 | −864 | −1209 | −874 | −877 | 5.87×10¹³ |
| 300 | 3×10¹⁷ | −0.204 | −794 | −769 | −1115 | −779 | −782 | 1.76×10¹⁴ |
| 300 | 10¹⁸ | −0.173 | −690 | −665 | −1011 | −676 | −678 | 5.87×10¹⁴ |
| 300 | 3×10¹⁸ | −0.145 | −596 | −571 | −916 | −581 | −584 | 1.76×10¹⁵ |
| 300 | 10¹⁹ | −0.114 | −492 | −467 | −812 | −477 | −480 | 5.85×10¹⁵ |
| 300 | 3×10¹⁹ | −0.085 | −397 | −372 | −716 | −382 | −384 | 1.74×10¹⁶ |
| 300 | 10²⁰ | −0.052 | −292 | −266 | −609 | −277 | −279 | 5.67×10¹⁶ |
| 300 | 3×10²⁰ | −0.020 | −195 | −166 | −504 | −179 | −179 | 1.57×10¹⁷ |
| 300 | 10²¹ | +0.028 | −102 | −55 | −352 | −78 | −59 | 3.74×10¹⁷ |
| 600 | 10¹⁷ | −0.500 | −975 | −940 | −1078 | −958 | −935 | 3.62×10¹³ |
| 600 | 3×10¹⁷ | −0.443 | −880 | −845 | −984 | −863 | −840 | 1.09×10¹⁴ |
| 600 | 10¹⁸ | −0.381 | −776 | −741 | −880 | −759 | −736 | 3.62×10¹⁴ |
| 600 | 3×10¹⁸ | −0.324 | −682 | −647 | −785 | −665 | −642 | 1.09×10¹⁵ |
| 600 | 10¹⁹ | −0.262 | −578 | −543 | −681 | −561 | −538 | 3.61×10¹⁵ |
| 600 | 3×10¹⁹ | −0.205 | −484 | −449 | −586 | −467 | −443 | 1.08×10¹⁶ |
| 600 | 10²⁰ | −0.141 | −380 | −345 | −480 | −364 | −340 | 3.55×10¹⁶ |
| 600 | 3×10²⁰ | −0.081 | −288 | −253 | −381 | −272 | −246 | 1.02×10¹⁷ |
| 600 | 10²¹ | −0.007 | −193 | −160 | −259 | −179 | −148 | 3.03×10¹⁷ |
| 900 | 10¹⁷ | −0.787 | −1008 | −986 | −1058 | −999 | −982 | 2.72×10¹³ |
| 900 | 3×10¹⁷ | −0.702 | −914 | −891 | −963 | −904 | −887 | 8.17×10¹³ |
| 900 | 10¹⁸ | −0.609 | −810 | −788 | −860 | −801 | −784 | 2.72×10¹⁴ |
| 900 | 3×10¹⁸ | −0.523 | −715 | −693 | −765 | −706 | −689 | 8.16×10¹⁴ |
| 900 | 10¹⁹ | −0.430 | −611 | −589 | −661 | −602 | −585 | 2.72×10¹⁵ |
| 900 | 3×10¹⁹ | −0.344 | −517 | −495 | −566 | −508 | −491 | 8.14×10¹⁵ |
| 900 | 10²⁰ | −0.250 | −413 | −391 | −462 | −404 | −387 | 2.69×10¹⁶ |
| 900 | 3×10²⁰ | −0.162 | −319 | −298 | −365 | −310 | −294 | 7.90×10¹⁶ |
| 900 | 10²¹ | −0.059 | −216 | −198 | −253 | −209 | −194 | 2.46×10¹⁷ |

With four different tenths of the k-points left out of the fit, the mean S at 300 K and 10¹⁹ electrons per cm³ is −477.0, −477.0, −477.1 and −477.0.

### Limits

The error bar on a Seebeck coefficient from the bands alone is its largest change when a tenth of the k-points is left out of the fit. That covers the sampling alone, and not the functional or the model. U − J is 3.3 eV on Cu d, as fixed by matching HSE06's moment in this compound. The moments were started opposed, as in the lowest of the calculated orders that fit this cell, and the cell ended with 0.0 μB. That state is kept at every temperature. Any open shell's filling is the one in which the run settled, and wasn't compared with others. No power factor is given. Moments that heat has disordered would scatter the carriers and change their bands, which this calculation leaves out. The holes are so heavy that they may hop, and the Seebeck coefficient of a band then doesn't apply. The electrons are so heavy that they may hop, and the Seebeck coefficient of a band then doesn't apply. The bands are taken as rigid, and as they are at 0 K. Whether the crystal can be doped so far, or survives these temperatures, isn't decided here.
